# Band edges against the vacuum: Cr2Se2O7, polymorph S1

The nominal charges in Cr2Se2O7 are Cr +3, Se +4 and O -2.

## Set-up

The slabs are cut from polymorph S1, as DFT relaxed it. Some spins start up and the others down, as in the lowest order that fits the crystal's cell. No other order or filling of the orbitals was tried in the slabs. U is 2.2 eV on Cr, as calculated for this crystal. The crystal's cell and atoms were relaxed without U, and are kept. The slabs are those of the surface energies, with the same indices.

A crystal's levels have no zero of their own, so a slab ties them to the vacuum. A thin slab's own levels are moved by its faces and by confinement, so the crystal's edges are carried into it instead, by the potential at the cores of the atoms in its middle. The ionisation energy runs from the valence top to the vacuum, and the electron affinity from the conduction bottom. Both depend on the face, through its dipole.

## The crystal

In r²SCAN+rVV10+U on a 5×4×3 mesh, VASP printed the potential at each atom's core, and the levels at the k-points of the two edges:

```
 average (electrostatic) potential at core
       1-120.4595       2-120.4595       3-119.7714       4-120.2378       5-120.5659
       6-120.2019       7-118.7789       8-119.7972       9-119.7972      10-118.7789
      11-120.2019      12-120.5659      13-120.2378      14-119.7714      15 -99.2821
      16 -99.2821      17 -98.9549      18 -98.9549      19 -60.8995      20 -60.8995
      21 -61.4146      22 -61.4146

 spin component 1
 k-point    14 :       0.4000    0.0000    0.3333
  band No.  band energies     occupation 
     80       3.1599      1.00000
     81       3.3278      1.00000
     82       3.8285      1.00000
     83       6.9628      0.00000
     84       7.1390      0.00000
     85       7.2579      0.00000

 spin component 1
 k-point    11 :       0.4000    0.5000    0.0000
  band No.  band energies     occupation 
     80       3.2778      1.00000
     81       3.4322      1.00000
     82       3.7438      1.00000
     83       6.7438      0.00000
     84       7.1219      0.00000
     85       7.2234      0.00000
```

The highest filled level is 3.829 eV and the lowest empty one 6.744, on the crystal's own zero. The gap on this mesh is 2.915 eV.

## The (010) face

The slab has 44 atoms in 2 repeats of the crystal, and as cut is 14.9 Å thick. No thicker one was run in DFT.

This is VASP's electrostatic energy of an electron, averaged over planes, on the slab's own zero. Each pair is a height above the slab's middle in Å and the energy in eV.

```
−14.09 4.609; −13.59 4.609; −13.09 4.608; −12.59 4.608; −12.09 4.607; −11.59 4.606; −11.09 4.605; −10.59 4.604; −10.09 4.603; −9.59 4.603; −9.09 4.600; −8.59 4.590; −8.09 4.536; −7.59 4.233; −7.09 2.449; −6.59 −1.776; −6.09 −1.927; −5.59 −6.918; −5.09 −7.668; −4.59 −4.689; −4.09 −7.128; −3.59 −5.444; −3.09 −7.844; −2.59 −5.981; −2.09 −6.531; −1.59 −9.077; −1.09 −3.186; −0.59 −1.385; −0.09 1.779; 0.41 −0.604; 0.91 −1.655; 1.41 −7.884; 1.91 −7.839; 2.41 −4.961; 2.91 −8.358; 3.41 −5.358; 3.91 −7.071; 4.41 −5.025; 4.91 −6.568; 5.41 −7.968; 5.91 −3.445; 6.41 −1.938; 6.91 0.666; 7.41 3.932; 7.91 4.480; 8.41 4.579; 8.91 4.597; 9.41 4.601; 9.91 4.602; 10.41 4.603; 10.91 4.604; 11.41 4.605; 11.91 4.606; 12.41 4.607; 12.91 4.608; 13.41 4.609; 13.91 4.609
```

The vacuum level, read 1.5 Å from the cell's edge, is 4.608 eV. It changes by 0.001 eV over the next 0.7 Å inward.

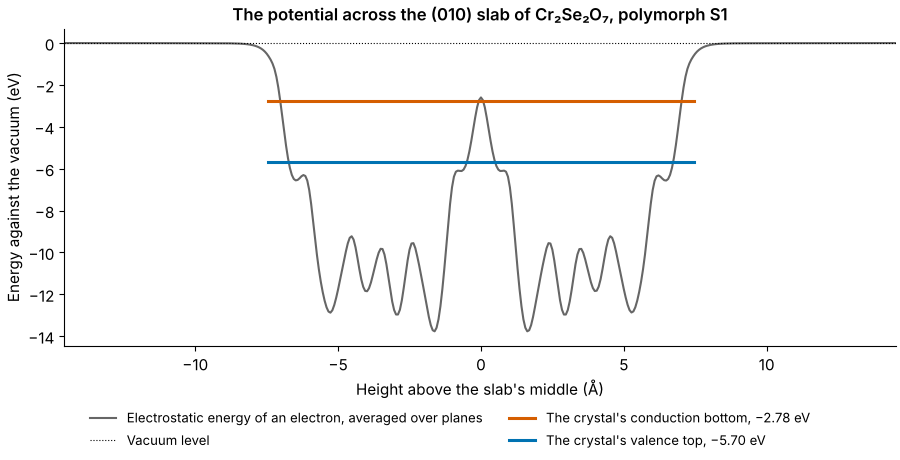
The potential across the (010) slab in r²SCAN+rVV10+U, with the crystal's band edges placed on it.

VASP printed the potential at each atom's core, and the levels at the k-points of the slab's highest filled one and its lowest empty one:

```
 average (electrostatic) potential at core
       1-124.7293       2-124.8124       3-125.1507       4-125.2445       5-125.5737
       6-125.4242       7-124.0903       8-123.6856       9-125.2975      10-125.4858
      11-125.1578      12-125.1220      13-124.6826      14-124.7565      15-124.7565
      16-124.6826      17-125.1208      18-125.1586      19-125.4852      20-125.2938
      21-123.6871      22-124.0902      23-125.4221      24-125.5669      25-125.2416
      26-125.1446      27-124.8109      28-124.7301      29-104.8856      30-103.9279
      31-103.9651      32-104.2561      33-104.2563      34-103.9656      35-103.9282
      36-104.8749      37 -65.9340      38 -66.4278      39 -66.3142      40 -65.8445
      41 -65.8448      42 -66.3127      43 -66.4231      44 -65.9341

 spin component 1
 k-point     6 :       0.5000    0.3333    0.0000
  band No.  band energies     occupation 
    162      -1.5916      1.00000
    163      -1.4047      1.00000
    164      -1.0646      1.00000
    165       0.8541      0.00000
    166       1.8034      0.00000
    167       1.8618      0.00000

 spin component 2
 k-point     2 :       0.2500    0.0000    0.0000
  band No.  band energies     occupation 
    162      -1.5791      1.00000
    163      -1.4279      1.00000
    164      -1.1051      1.00000
    165       0.8182      0.00000
    166       1.8031      0.00000
    167       1.8670      0.00000
```

The potential at each atom's core, in eV, is compared with that at the same site of the crystal. The atoms marked as inner give the shift between the two zeros, and the others show how far the face's influence reaches.

| Atom | Height (Å) | In the slab | In the crystal | Shift | Inner |
| --- | --- | --- | --- | --- | --- |
| O 1 | −6.59 | −124.729 | −119.797 | −4.932 |  |
| Se 37 | −6.33 | −65.934 | −60.900 | −5.034 |  |
| O 2 | −5.52 | −124.812 | −119.771 | −5.041 |  |
| O 3 | −5.45 | −125.151 | −120.202 | −4.949 |  |
| Se 38 | −5.27 | −66.428 | −61.415 | −5.013 |  |
| O 4 | −5.03 | −125.245 | −120.238 | −5.007 |  |
| Cr 29 | −4.87 | −104.886 | −99.282 | −5.603 |  |
| O 5 | −4.27 | −125.574 | −120.566 | −5.008 |  |
| O 6 | −4.08 | −125.424 | −120.460 | −4.965 |  |
| O 7 | −3.93 | −124.090 | −118.779 | −5.311 |  |
| Cr 30 | −3.67 | −103.928 | −98.955 | −4.973 |  |
| Cr 31 | −3.29 | −103.965 | −98.955 | −5.010 |  |
| O 8 | −2.96 | −123.686 | −118.779 | −4.907 | yes |
| O 9 | −2.91 | −125.297 | −120.460 | −4.838 | yes |
| O 10 | −2.81 | −125.486 | −120.566 | −4.920 | yes |
| Cr 32 | −2.24 | −104.256 | −99.282 | −4.974 | yes |
| O 11 | −1.88 | −125.158 | −120.238 | −4.920 | yes |
| Se 39 | −1.76 | −66.314 | −61.415 | −4.900 | yes |
| O 12 | −1.55 | −125.122 | −120.202 | −4.920 | yes |
| O 13 | −1.51 | −124.683 | −119.771 | −4.911 | yes |
| Se 40 | −0.97 | −65.844 | −60.900 | −4.945 | yes |
| O 14 | −0.48 | −124.757 | −119.797 | −4.959 | yes |
| O 15 | 0.48 | −124.757 | −119.797 | −4.959 | yes |
| Se 41 | 0.97 | −65.845 | −60.900 | −4.945 | yes |
| O 16 | 1.51 | −124.683 | −119.771 | −4.911 | yes |
| O 17 | 1.55 | −125.121 | −120.202 | −4.919 | yes |
| Se 42 | 1.76 | −66.313 | −61.415 | −4.898 | yes |
| O 18 | 1.88 | −125.159 | −120.238 | −4.921 | yes |
| Cr 33 | 2.24 | −104.256 | −99.282 | −4.974 | yes |
| O 19 | 2.81 | −125.485 | −120.566 | −4.919 | yes |
| O 20 | 2.91 | −125.294 | −120.460 | −4.834 | yes |
| O 21 | 2.96 | −123.687 | −118.779 | −4.908 | yes |
| Cr 34 | 3.29 | −103.966 | −98.955 | −5.011 |  |
| Cr 35 | 3.67 | −103.928 | −98.955 | −4.973 |  |
| O 22 | 3.92 | −124.090 | −118.779 | −5.311 |  |
| O 23 | 4.08 | −125.422 | −120.460 | −4.963 |  |
| O 24 | 4.27 | −125.567 | −120.566 | −5.001 |  |
| Cr 36 | 4.87 | −104.875 | −99.282 | −5.593 |  |
| O 25 | 5.03 | −125.242 | −120.238 | −5.004 |  |
| Se 43 | 5.27 | −66.423 | −61.415 | −5.009 |  |
| O 26 | 5.45 | −125.145 | −120.202 | −4.943 |  |
| O 27 | 5.52 | −124.811 | −119.771 | −5.040 |  |
| Se 44 | 6.33 | −65.934 | −60.900 | −5.035 |  |
| O 28 | 6.59 | −124.730 | −119.797 | −4.933 |  |

The 20 inner atoms' mean shift is −4.919 eV, with a scatter of 0.036.

So the crystal's valence top lies at 3.829 + (−4.919) = −1.090 eV on the slab's zero. The ionisation energy is 4.608 − (−1.090) = 5.698 eV. The electron affinity is that less the gap, 5.698 − 2.915 = 2.783 eV.

To test the mesh, the slab's starting geometry is run on 4×3×1 and on 5×4×1. The cores' potentials and the planar averages, on each in turn:

```
 average (electrostatic) potential at core
       1-124.3467       2-124.9781       3-126.1013       4-125.5117       5-126.5852
       6-126.3966       7-125.0694       8-124.7167       9-126.8872      10-126.6524
      11-126.1880      12-126.3463      13-125.7315      14-125.8026      15-125.8023
      16-125.7312      17-126.3424      18-126.1931      19-126.6481      20-126.8806
      21-124.7141      22-125.0678      23-126.3942      24-126.5857      25-125.5202
      26-126.1063      27-124.9834      28-124.3644      29-105.6810      30-104.8756
      31-105.0374      32-105.2995      33-105.2989      34-105.0295      35-104.8736
      36-105.6871      37 -65.7738      38 -67.3965      39 -67.6051      40 -66.8814
      41 -66.8818      42 -67.6001      43 -67.3980      44 -65.7797

−13.09 5.595; −11.59 5.598; −10.09 5.601; −8.59 5.437; −7.09 3.048; −5.59 −7.482; −4.09 −9.416; −2.59 −6.854; −1.09 −4.291; 0.41 −1.711; 1.91 −8.912; 3.41 −6.384; 4.91 −7.178; 6.41 −0.405; 7.91 3.323; 9.41 5.584; 10.91 5.590; 12.41 5.590

 average (electrostatic) potential at core
       1-124.3456       2-124.9776       3-126.1001       4-125.5119       5-126.5845
       6-126.3964       7-125.0725       8-124.7190       9-126.8877      10-126.6526
      11-126.1891      12-126.3464      13-125.7322      14-125.8039      15-125.8035
      16-125.7322      17-126.3427      18-126.1944      19-126.6486      20-126.8814
      21-124.7168      22-125.0714      23-126.3945      24-126.5855      25-125.5211
      26-126.1056      27-124.9835      28-124.3638      29-105.6810      30-104.8760
      31-105.0376      32-105.3004      33-105.3001      34-105.0302      35-104.8744
      36-105.6876      37 -65.7719      38 -67.3946      39 -67.6040      40 -66.8807
      41 -66.8812      42 -67.5993      43 -67.3965      44 -65.7783

−13.09 5.594; −11.59 5.597; −10.09 5.601; −8.59 5.438; −7.09 3.049; −5.59 −7.481; −4.09 −9.416; −2.59 −6.854; −1.09 −4.291; 0.41 −1.712; 1.91 −8.912; 3.41 −6.384; 4.91 −7.177; 6.41 −0.404; 7.91 3.323; 9.41 5.583; 10.91 5.589; 12.41 5.590
```

The vacuum level less the inner cores' mean is 5.593 − (−112.210) = 117.803 eV on the first, and 5.592 − (−112.211) = 117.803 on the second.

At each point of the relaxation the driver returned the mean vacuum level and the held cores' mean potential, in eV.

| Point | Vacuum | Cores | Difference |
| --- | --- | --- | --- |
| 1 | 5.593 | −112.210 | 117.803 |
| 2 | 5.410 | −112.047 | 117.457 |
| 3 | 5.351 | −111.989 | 117.340 |
| 4 | 5.293 | −111.943 | 117.236 |
| 5 | 5.161 | −111.817 | 116.978 |
| 6 | 5.035 | −111.684 | 116.719 |
| 7 | 4.867 | −111.477 | 116.344 |
| 8 | 4.608 | −111.060 | 115.668 |

For both energies the error in eV is 0.036 for the inner cores' scatter, 0.676 for the last step of the relaxation and 0.000 for the mesh, which combine as √(0.036² + 0.676² + 0.000²) = 0.677. The slab's highest filled level lies 0.03 eV above the crystal's valence top. Within the atoms' spheres it is 52% O p and 45% Cr d, with 8% on the 36% of the atoms that lie within 2.5 Å of the outermost. The slab's lowest empty level lies 1.01 eV below the crystal's conduction bottom. Within the atoms' spheres it is 78% Cr d, 13% O p and 5% Se p, with 87% on the 36% of the atoms that lie within 2.5 Å of the outermost.

These are the states per eV and atom near the edges, by slices of height in Å, for the upper half of the slab. Energies are in eV from the crystal's valence top.

| Energy | −0.9 to 0.9 | 0.9 to 2.8 | 2.8 to 4.7 | 4.7 to 6.6 |
| --- | --- | --- | --- | --- |
| −2.37 | 0.857 | 0.749 | 0.674 | 0.833 |
| −2.17 | 0.719 | 0.621 | 0.610 | 0.898 |
| −1.97 | 0.657 | 0.540 | 0.489 | 0.637 |
| −1.77 | 0.612 | 0.511 | 0.570 | 0.739 |
| −1.57 | 0.638 | 0.512 | 0.494 | 0.541 |
| −1.37 | 0.359 | 0.420 | 0.461 | 0.457 |
| −1.17 | 0.392 | 0.446 | 0.356 | 0.289 |
| −0.97 | 0.502 | 0.527 | 0.348 | 0.168 |
| −0.77 | 0.235 | 0.300 | 0.516 | 0.088 |
| −0.57 | 0.139 | 0.394 | 1.032 | 0.145 |
| −0.37 | 0.100 | 0.206 | 0.511 | 0.104 |
| −0.17 | 0.025 | 0.075 | 0.150 | 0.029 |
| 0.03 | 0.036 | 0.175 | 0.247 | 0.031 |
| 0.23 | 0.003 | 0.013 | 0.019 | 0.002 |
| 0.43 | 0.000 | 0.000 | 0.000 | 0.000 |
| 0.63 | 0.000 | 0.000 | 0.000 | 0.000 |
| 0.83 | 0.000 | 0.000 | 0.000 | 0.000 |
| 1.43 | 0.000 | 0.000 | 0.000 | 0.000 |
| 1.63 | 0.000 | 0.000 | 0.001 | 0.002 |
| 1.83 | 0.007 | 0.017 | 0.100 | 0.159 |
| 2.03 | 0.007 | 0.022 | 0.131 | 0.208 |
| 2.23 | 0.000 | 0.001 | 0.003 | 0.005 |
| 2.43 | 0.000 | 0.000 | 0.000 | 0.000 |
| 2.63 | 0.001 | 0.003 | 0.004 | 0.004 |
| 2.83 | 0.040 | 0.113 | 0.178 | 0.179 |
| 3.03 | 0.125 | 0.313 | 0.472 | 0.415 |
| 3.23 | 0.155 | 0.307 | 0.461 | 0.323 |
| 3.43 | 0.168 | 0.381 | 0.506 | 0.346 |
| 3.63 | 0.174 | 0.453 | 0.556 | 0.363 |
| 3.83 | 0.153 | 0.398 | 0.521 | 0.366 |
| 4.03 | 0.161 | 0.323 | 0.418 | 0.343 |
| 4.23 | 0.244 | 0.491 | 0.597 | 0.458 |
| 4.43 | 0.330 | 0.601 | 0.661 | 0.421 |
| 4.63 | 0.350 | 0.598 | 0.689 | 0.378 |
| 4.83 | 0.360 | 0.663 | 0.788 | 0.369 |
| 5.03 | 0.388 | 0.639 | 0.916 | 0.375 |
| 5.23 | 0.457 | 0.599 | 0.909 | 0.381 |

## The (001) face

The slab has 44 atoms in 2 repeats of the crystal, and as cut is 14.7 Å thick. No thicker one was run in DFT.

This is VASP's electrostatic energy of an electron, averaged over planes, on the slab's own zero. Each pair is a height above the slab's middle in Å and the energy in eV.

```
−14.00 5.083; −13.50 5.084; −13.00 5.084; −12.50 5.085; −12.00 5.086; −11.50 5.088; −11.00 5.090; −10.50 5.092; −10.00 5.094; −9.50 5.093; −9.00 5.073; −8.50 4.932; −8.00 4.020; −7.50 −1.331; −7.00 −4.020; −6.50 −3.913; −6.00 −2.822; −5.50 −2.794; −5.00 −2.541; −4.50 −5.076; −4.00 −8.267; −3.50 −8.065; −3.00 −3.882; −2.50 0.362; −2.00 −5.501; −1.50 −8.190; −1.00 −8.107; −0.50 −4.380; 0.00 −3.353; 0.50 −3.927; 1.00 −3.667; 1.50 −3.627; 2.00 −4.019; 2.50 −3.191; 3.00 −5.457; 3.50 −8.578; 4.00 −7.916; 4.50 −3.861; 5.00 0.841; 5.50 −3.923; 6.00 −7.846; 6.50 −9.456; 7.00 −4.142; 7.50 0.931; 8.00 4.600; 8.50 5.309; 9.00 5.439; 9.50 5.464; 10.00 5.469; 10.50 5.471; 11.00 5.472; 11.50 5.473; 12.00 5.473; 12.50 5.473; 13.00 5.473; 13.50 5.473; 14.00 5.473
```

The vacuum level, read 1.5 Å from the cell's edge, is 5.084 eV below the slab and 5.474 above it. It changes by 0.001 eV over the next 0.7 Å inward.

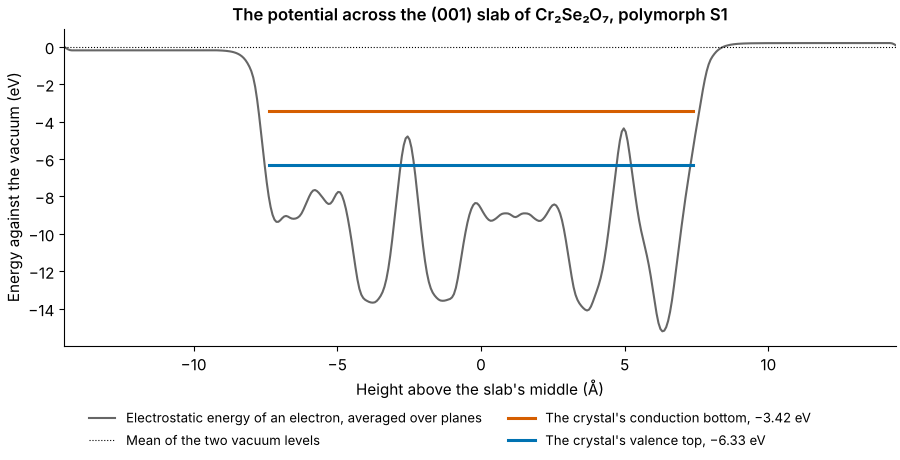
The potential across the (001) slab in r²SCAN+rVV10+U, with the crystal's band edges placed on it. The step at the cell's edge is the dipole correction.

VASP printed the potential at each atom's core, and the levels at the k-points of the slab's highest filled one and its lowest empty one:

```
 average (electrostatic) potential at core
       1-124.7087       2-125.9150       3-125.3012       4-125.6654       5-125.4747
       6-124.6036       7-124.6494       8-125.1449       9-123.7163      10-123.6845
      11-125.0551      12-124.6608      13-124.6716      14-125.3298      15-125.4587
      16-125.0843      17-125.1102      18-125.3801      19-125.3563      20-124.7443
      21-124.8016      22-124.8456      23-123.8937      24-123.8071      25-125.3609
      26-124.5537      27-124.4779      28-123.2140      29-104.2620      30-103.8043
      31-103.8683      32-104.1598      33-104.1837      34-103.8952      35-103.5458
      36-103.6940      37 -66.1084      38 -66.5711      39 -65.7461      40 -65.7846
      41 -66.3215      42 -66.2774      43 -65.8873      44 -65.6215

 spin component 1
 k-point     3 :       0.5000    0.0000    0.0000
  band No.  band energies     occupation 
    162      -1.0566      1.00000
    163      -0.7779      1.00000
    164      -0.1140      1.00000
    165       1.5759      0.00000
    166       1.6442      0.00000
    167       1.9856      0.00000

 spin component 1
 k-point     4 :       0.0000    0.3333    0.0000
  band No.  band energies     occupation 
    162      -1.1325      1.00000
    163      -0.6488      1.00000
    164      -0.3150      1.00000
    165       1.3587      0.00000
    166       1.7032      0.00000
    167       2.0480      0.00000
```

The potential at each atom's core, in eV, is compared with that at the same site of the crystal. The atoms marked as inner give the shift between the two zeros, and the others show how far the face's influence reaches.

| Atom | Height (Å) | In the slab | In the crystal | Shift | Inner |
| --- | --- | --- | --- | --- | --- |
| O 2 | −7.39 | −125.915 | −120.202 | −5.713 |  |
| O 1 | −7.30 | −124.709 | −120.566 | −4.143 |  |
| Se 37 | −6.64 | −66.108 | −61.415 | −4.694 |  |
| Se 38 | −6.35 | −66.571 | −61.415 | −5.157 |  |
| O 3 | −5.54 | −125.301 | −120.202 | −5.099 |  |
| O 4 | −5.30 | −125.665 | −120.566 | −5.100 |  |
| O 5 | −4.98 | −125.475 | −120.460 | −5.015 |  |
| O 6 | −4.43 | −124.604 | −119.771 | −4.832 |  |
| Cr 29 | −4.21 | −104.262 | −99.282 | −4.980 |  |
| Cr 30 | −3.82 | −103.804 | −98.955 | −4.849 |  |
| Se 39 | −3.69 | −65.746 | −60.900 | −4.847 |  |
| O 7 | −3.51 | −124.649 | −119.797 | −4.852 |  |
| O 8 | −3.16 | −125.145 | −120.238 | −4.907 |  |
| O 9 | −2.94 | −123.716 | −118.779 | −4.937 |  |
| O 10 | −2.18 | −123.684 | −118.779 | −4.906 | yes |
| O 11 | −1.96 | −125.055 | −120.238 | −4.817 | yes |
| O 12 | −1.63 | −124.661 | −119.797 | −4.864 | yes |
| Se 40 | −1.45 | −65.785 | −60.900 | −4.885 | yes |
| Cr 31 | −1.28 | −103.868 | −98.955 | −4.913 | yes |
| Cr 32 | −0.91 | −104.160 | −99.282 | −4.878 | yes |
| O 13 | −0.68 | −124.672 | −119.771 | −4.900 | yes |
| O 14 | −0.14 | −125.330 | −120.460 | −4.870 | yes |
| O 15 | 0.14 | −125.459 | −120.566 | −4.893 | yes |
| O 16 | 0.45 | −125.084 | −120.202 | −4.882 | yes |
| Se 41 | 0.98 | −66.322 | −61.415 | −4.907 | yes |
| Se 42 | 1.41 | −66.277 | −61.415 | −4.863 | yes |
| O 17 | 1.94 | −125.110 | −120.202 | −4.908 | yes |
| O 18 | 2.25 | −125.380 | −120.566 | −4.814 | yes |
| O 19 | 2.53 | −125.356 | −120.460 | −4.897 | yes |
| O 20 | 3.05 | −124.744 | −119.771 | −4.973 |  |
| Cr 33 | 3.31 | −104.184 | −99.282 | −4.902 |  |
| Cr 34 | 3.70 | −103.895 | −98.955 | −4.940 |  |
| Se 43 | 3.77 | −65.887 | −60.900 | −4.988 |  |
| O 21 | 3.94 | −124.802 | −119.797 | −5.004 |  |
| O 22 | 4.43 | −124.846 | −120.238 | −4.608 |  |
| O 23 | 4.54 | −123.894 | −118.779 | −5.115 |  |
| O 24 | 5.39 | −123.807 | −118.779 | −5.028 |  |
| O 25 | 5.50 | −125.361 | −120.238 | −5.123 |  |
| Cr 35 | 6.22 | −103.546 | −98.955 | −4.591 |  |
| Se 44 | 6.23 | −65.621 | −60.900 | −4.722 |  |
| O 26 | 6.24 | −124.554 | −119.797 | −4.757 |  |
| Cr 36 | 6.49 | −103.694 | −99.282 | −4.412 |  |
| O 27 | 6.90 | −124.478 | −119.771 | −4.707 |  |
| O 28 | 7.37 | −123.214 | −120.460 | −2.754 |  |

The 15 inner atoms' mean shift is −4.880 eV, with a scatter of 0.030 about a slope that, if it went on, would drop 0.00 eV from the middle to a side.

So the crystal's valence top lies at 3.829 + (−4.880) = −1.051 eV on the slab's zero. The ionisation energy is 5.279 − (−1.051) = 6.330 eV, as the mean of 6.13 below and 6.53 above. The electron affinity is that less the gap, 6.330 − 2.915 = 3.415 eV.

At each point of the relaxation the driver returned the mean vacuum level and the held cores' mean potential, in eV.

| Point | Vacuum | Cores | Difference |
| --- | --- | --- | --- |
| 1 | 5.308 | −110.411 | 115.719 |
| 2 | 5.269 | −110.394 | 115.663 |
| 3 | 5.271 | −110.426 | 115.697 |
| 4 | 5.279 | −110.414 | 115.693 |
| 5 | 5.268 | −110.416 | 115.684 |
| 6 | 5.288 | −110.425 | 115.713 |
| 7 | 5.257 | −110.400 | 115.657 |
| 8 | 5.325 | −110.466 | 115.791 |

For both energies the error in eV is 0.030 for the inner cores' scatter, 0.003 for the field inside, 0.004 for the last step of the relaxation and 0.000 for the mesh, which combine as √(0.030² + 0.003² + 0.004² + 0.000²) = 0.030, with the mesh's taken from (010). The slab's highest filled level lies 0.94 eV above the crystal's valence top. Within the atoms' spheres it is 57% Cr d and 40% O p, with 96% on the 34% of the atoms that lie within 2.5 Å of the outermost. The slab's lowest empty level lies 0.51 eV below the crystal's conduction bottom. Within the atoms' spheres it is 81% Cr d, 12% O p and 3% Cr p, with 94% on the 34% of the atoms that lie within 2.5 Å of the outermost.

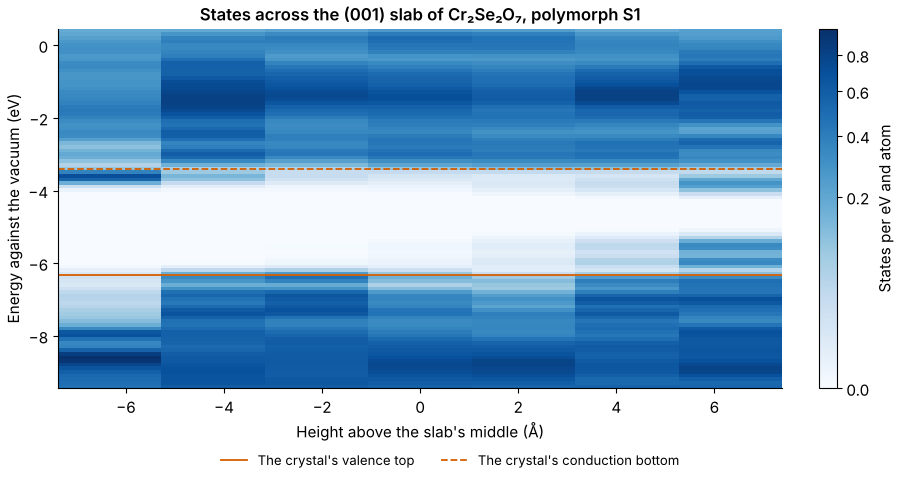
The density of states in slices across the (001) slab in r²SCAN+rVV10+U, counting only what lies within the atoms' spheres, with each atom shared between its two nearest slices. It comes from a 4×3×1 mesh with each level broadened by a Gaussian of 0.1 eV, so edges are blurred and a wide band can show false dips. The colour scale is stretched at its low end, so that faint states show.

These are the states per eV and atom near the edges, by slices of height in Å. Energies are in eV from the crystal's valence top.

| Energy | −7.4 to −5.3 | −5.3 to −3.2 | −3.2 to −1.1 | −1.1 to 1.1 | 1.1 to 3.2 | 3.2 to 5.3 | 5.3 to 7.4 |
| --- | --- | --- | --- | --- | --- | --- | --- |
| −2.46 | 0.787 | 0.657 | 0.620 | 0.764 | 0.800 | 0.643 | 0.751 |
| −2.26 | 0.968 | 0.623 | 0.613 | 0.686 | 0.720 | 0.572 | 0.638 |
| −2.06 | 0.562 | 0.537 | 0.591 | 0.627 | 0.632 | 0.607 | 0.652 |
| −1.86 | 0.351 | 0.551 | 0.610 | 0.580 | 0.553 | 0.578 | 0.630 |
| −1.66 | 0.691 | 0.576 | 0.546 | 0.448 | 0.368 | 0.440 | 0.670 |
| −1.46 | 0.338 | 0.506 | 0.431 | 0.368 | 0.354 | 0.508 | 0.622 |
| −1.26 | 0.121 | 0.478 | 0.383 | 0.331 | 0.350 | 0.448 | 0.341 |
| −1.06 | 0.079 | 0.669 | 0.636 | 0.461 | 0.393 | 0.620 | 0.436 |
| −0.86 | 0.047 | 0.504 | 0.631 | 0.364 | 0.213 | 0.472 | 0.517 |
| −0.66 | 0.047 | 0.464 | 0.617 | 0.363 | 0.299 | 0.661 | 0.703 |
| −0.46 | 0.038 | 0.477 | 0.530 | 0.258 | 0.159 | 0.400 | 0.452 |
| −0.26 | 0.009 | 0.173 | 0.182 | 0.061 | 0.093 | 0.328 | 0.464 |
| −0.06 | 0.016 | 0.333 | 0.473 | 0.159 | 0.080 | 0.246 | 0.324 |
| 0.14 | 0.002 | 0.037 | 0.057 | 0.021 | 0.004 | 0.013 | 0.051 |
| 0.34 | 0.000 | 0.000 | 0.000 | 0.001 | 0.008 | 0.056 | 0.345 |
| 0.54 | 0.000 | 0.000 | 0.000 | 0.000 | 0.003 | 0.024 | 0.154 |
| 0.74 | 0.000 | 0.000 | 0.000 | 0.000 | 0.004 | 0.036 | 0.317 |
| 0.94 | 0.000 | 0.000 | 0.000 | 0.000 | 0.002 | 0.021 | 0.181 |
| 1.14 | 0.000 | 0.000 | 0.000 | 0.000 | 0.000 | 0.001 | 0.008 |
| 1.54 | 0.000 | 0.000 | 0.000 | 0.000 | 0.000 | 0.000 | 0.000 |
| 1.74 | 0.000 | 0.000 | 0.000 | 0.000 | 0.000 | 0.000 | 0.000 |
| 1.94 | 0.000 | 0.000 | 0.000 | 0.000 | 0.000 | 0.000 | 0.000 |
| 2.14 | 0.000 | 0.000 | 0.000 | 0.000 | 0.000 | 0.000 | 0.002 |
| 2.34 | 0.001 | 0.000 | 0.000 | 0.000 | 0.003 | 0.011 | 0.105 |
| 2.54 | 0.171 | 0.031 | 0.006 | 0.003 | 0.008 | 0.029 | 0.289 |
| 2.74 | 0.712 | 0.142 | 0.027 | 0.013 | 0.007 | 0.012 | 0.085 |
| 2.94 | 0.093 | 0.064 | 0.060 | 0.099 | 0.120 | 0.111 | 0.082 |
| 3.14 | 0.106 | 0.349 | 0.229 | 0.316 | 0.335 | 0.348 | 0.300 |
| 3.34 | 0.191 | 0.598 | 0.433 | 0.494 | 0.441 | 0.477 | 0.319 |
| 3.54 | 0.112 | 0.393 | 0.355 | 0.417 | 0.411 | 0.454 | 0.459 |
| 3.74 | 0.235 | 0.479 | 0.390 | 0.453 | 0.391 | 0.411 | 0.506 |
| 3.94 | 0.338 | 0.596 | 0.352 | 0.352 | 0.297 | 0.290 | 0.222 |
| 4.14 | 0.296 | 0.465 | 0.323 | 0.396 | 0.391 | 0.361 | 0.296 |
| 4.34 | 0.377 | 0.591 | 0.412 | 0.467 | 0.461 | 0.502 | 0.581 |
| 4.54 | 0.427 | 0.746 | 0.521 | 0.533 | 0.435 | 0.530 | 0.569 |
| 4.74 | 0.379 | 0.811 | 0.653 | 0.645 | 0.571 | 0.741 | 0.623 |
| 4.94 | 0.348 | 0.812 | 0.757 | 0.702 | 0.602 | 0.821 | 0.576 |
| 5.14 | 0.300 | 0.743 | 0.692 | 0.621 | 0.554 | 0.779 | 0.773 |
| 5.34 | 0.287 | 0.720 | 0.620 | 0.553 | 0.482 | 0.641 | 0.772 |

## The hybrid's correction

A semilocal functional usually puts a crystal's filled levels too high and its gap too narrow. The effect of the hybrid HSE06 is found on a thin slab of 22 atoms cut on (010) and relaxed in PET-OMat, and on the crystal. Each is run in both functionals at one geometry, cutoff (500 eV) and mesh, so that those errors cancel. The slab gives the move of the valence top against the vacuum, and the crystal the change of the gap. The hybrid has no U.

The thin slab in r²SCAN+rVV10+U, with its cycles, its levels at the two edges and its planar average:

```
       N       E                     dE             d eps       ncg     rms          rms(c)
DAV:   1    -0.231273144811E+03   -0.23127E+03   -0.50797E+00  4680   0.254E+01    0.285E+00
DAV:   2    -0.231163237944E+03    0.10991E+00   -0.49670E-01  4605   0.113E+01    0.164E+00
DAV:   3    -0.231141633079E+03    0.21605E-01   -0.22504E-01  4710   0.818E+00    0.103E+00
DAV:   4    -0.231141124439E+03    0.50864E-03   -0.26610E-02  4590   0.241E+00    0.700E-01
DAV:   5    -0.231135564099E+03    0.55603E-02   -0.25397E-02  4380   0.248E+00    0.277E-01
DAV:   6    -0.231136648311E+03   -0.10842E-02   -0.53917E-03  4410   0.735E-01    0.139E-01
DAV:   7    -0.231136689944E+03   -0.41633E-04   -0.99872E-04  4770   0.309E-01    0.724E-02
DAV:   8    -0.231136822016E+03   -0.13207E-03   -0.18351E-04  4560   0.124E-01    0.485E-02
DAV:   9    -0.231136985036E+03   -0.16302E-03   -0.34493E-04  3570   0.125E-01    0.229E-02
DAV:  10    -0.231137055991E+03   -0.70955E-04   -0.10254E-04  4065   0.802E-02    0.177E-02
DAV:  11    -0.231137134606E+03   -0.78616E-04   -0.22277E-04  3615   0.730E-02    0.155E-02
DAV:  12    -0.231137132435E+03    0.21717E-05   -0.12851E-04  3570   0.587E-02    0.123E-02
DAV:  13    -0.231137110125E+03    0.22310E-04   -0.14726E-04  3240   0.514E-02    0.818E-03
DAV:  14    -0.231137098908E+03    0.11217E-04   -0.35295E-05  3225   0.462E-02    0.657E-03
DAV:  15    -0.231137126516E+03   -0.27608E-04   -0.19756E-05  2895   0.343E-02    0.469E-03
DAV:  16    -0.231137169671E+03   -0.43155E-04   -0.45290E-06  2130   0.279E-02    0.353E-03
DAV:  17    -0.231137263315E+03   -0.93644E-04   -0.70711E-06  2400   0.292E-02    0.287E-03
DAV:  18    -0.231137373074E+03   -0.10976E-03   -0.11702E-05  2220   0.334E-02    0.238E-03
DAV:  19    -0.231137417804E+03   -0.44730E-04   -0.64520E-06  2310   0.322E-02    0.187E-03
DAV:  20    -0.231137479854E+03   -0.62050E-04   -0.69104E-06  2220   0.316E-02    0.151E-03
DAV:  21    -0.231137531412E+03   -0.51559E-04   -0.49335E-06  2220   0.324E-02    0.126E-03
DAV:  22    -0.231137541140E+03   -0.97277E-05   -0.39034E-06  2100   0.291E-02    0.783E-04
DAV:  23    -0.231137538093E+03    0.30473E-05   -0.31502E-06  2250   0.248E-02
   1 F= -.23113754E+03 E0= -.23113754E+03  d E =-.632911E-18  mag=     0.0000

 spin component 2
 k-point     6 :       0.5000    0.5000    0.0000
  band No.  band energies     occupation 
     80      -3.3553      1.00000
     81      -3.2321      1.00000
     82      -2.8317      1.00000
     83       0.1032      0.00000
     84       0.1941      0.00000
     85       0.4162      0.00000

 spin component 1
 k-point     2 :       0.2500    0.0000    0.0000
  band No.  band energies     occupation 
     80      -3.3160      1.00000
     81      -3.1685      1.00000
     82      -2.8745      1.00000
     83       0.0323      0.00000
     84       0.2860      0.00000
     85       0.3889      0.00000

−10.60 3.004; −10.10 3.004; −9.60 3.004; −9.10 3.005; −8.60 3.005; −8.10 3.005; −7.60 3.005; −7.10 3.005; −6.60 3.005; −6.10 3.004; −5.60 3.002; −5.10 2.991; −4.60 2.930; −4.10 2.603; −3.60 0.766; −3.10 −3.194; −2.60 −3.706; −2.10 −8.295; −1.60 −8.449; −1.10 −5.804; −0.60 −8.432; −0.10 −8.233; 0.40 −9.096; 0.90 −5.930; 1.40 −7.402; 1.90 −9.301; 2.40 −5.219; 2.90 −3.641; 3.40 −0.923; 3.90 2.264; 4.40 2.861; 4.90 2.978; 5.40 2.999; 5.90 3.003; 6.40 3.004; 6.90 3.004; 7.40 3.004; 7.90 3.004; 8.40 3.004; 8.90 3.004; 9.40 3.004; 9.90 3.004; 10.40 3.004
```

The crystal in r²SCAN+rVV10+U:

```
       N       E                     dE             d eps       ncg     rms          rms(c)
DAV:   1    -0.233157416159E+03   -0.23316E+03   -0.45039E+00  6190   0.242E+01    0.263E+00
DAV:   2    -0.233091901799E+03    0.65514E-01   -0.49410E-01  6340   0.107E+01    0.155E+00
DAV:   3    -0.233078396053E+03    0.13506E-01   -0.19475E-01  6200   0.713E+00    0.953E-01
DAV:   4    -0.233078844518E+03   -0.44847E-03   -0.18176E-02  6340   0.203E+00    0.671E-01
DAV:   5    -0.233078037177E+03    0.80734E-03   -0.19368E-02  5970   0.143E+00    0.240E-01
DAV:   6    -0.233078962586E+03   -0.92541E-03   -0.30351E-03  6220   0.521E-01    0.137E-01
DAV:   7    -0.233079191945E+03   -0.22936E-03   -0.76657E-04  6350   0.323E-01    0.516E-02
DAV:   8    -0.233079178637E+03    0.13308E-04   -0.77286E-05  4890   0.916E-02    0.345E-02
DAV:   9    -0.233079231173E+03   -0.52536E-04   -0.10934E-04  5760   0.739E-02    0.149E-02
DAV:  10    -0.233079240058E+03   -0.88856E-05   -0.69703E-06  2920   0.429E-02    0.891E-03
DAV:  11    -0.233079245717E+03   -0.56589E-05   -0.79057E-06  3100   0.422E-02
   1 F= -.23307925E+03 E0= -.23307925E+03  d E =-.738888E-33  mag=    -0.0000

 spin component 1
 k-point     6 :       0.3333    0.0000    0.5000
  band No.  band energies     occupation 
     80       3.1663      1.00000
     81       3.3153      1.00000
     82       3.8218      1.00000
     83       6.9936      0.00000
     84       7.1281      0.00000
     85       7.2017      0.00000

 spin component 1
 k-point     4 :       0.3333    0.5000    0.0000
  band No.  band energies     occupation 
     80       3.2684      1.00000
     81       3.4312      1.00000
     82       3.7361      1.00000
     83       6.7657      0.00000
     84       7.1176      0.00000
     85       7.2469      0.00000
```

The thin slab in HSE06, with its cycles, its levels at the two edges and its planar average:

```
       N       E                     dE             d eps       ncg     rms          rms(c)
DAV:   1    -0.203320407150E+03   -0.20332E+03   -0.75889E+00  4635   0.453E+01    0.377E+00
DAV:   2    -0.203379900483E+03   -0.59493E-01   -0.13769E+00  4440   0.149E+01    0.261E+00
DAV:   3    -0.203320916880E+03    0.58984E-01   -0.82271E-01  4815   0.167E+01    0.196E+00
DAV:   4    -0.203318944115E+03    0.19728E-02   -0.10185E-01  4680   0.746E+00    0.146E+00
DAV:   5    -0.203398600779E+03   -0.79657E-01   -0.54447E-01  4680   0.109E+01    0.247E+00
DAV:   6    -0.203304780253E+03    0.93821E-01   -0.11209E-01  4800   0.737E+00    0.102E+00
DAV:   7    -0.203303145115E+03    0.16351E-02   -0.12581E-01  4665   0.412E+00    0.250E-01
DAV:   8    -0.203316571128E+03   -0.13426E-01   -0.32192E-02  4845   0.174E+00    0.635E-01
DAV:   9    -0.203310385278E+03    0.61858E-02   -0.37091E-03  4695   0.120E+00    0.421E-01
DAV:  10    -0.203308424896E+03    0.19604E-02   -0.21543E-02  4650   0.172E+00    0.976E-02
DAV:  11    -0.203309256103E+03   -0.83121E-03   -0.12433E-03  4530   0.342E-01    0.723E-02
DAV:  12    -0.203309194519E+03    0.61584E-04   -0.99734E-04  4695   0.370E-01    0.410E-02
DAV:  13    -0.203309192350E+03    0.21690E-05   -0.95486E-05  4290   0.143E-01    0.163E-02
DAV:  14    -0.203309201422E+03   -0.90712E-05   -0.27235E-05  3780   0.576E-02    0.725E-03
DAV:  15    -0.203309214488E+03   -0.13066E-04   -0.24527E-05  3675   0.735E-02    0.181E-02
DAV:  16    -0.203309211635E+03    0.28533E-05   -0.32118E-05  3720   0.973E-02    0.471E-03
DAV:  17    -0.203309220345E+03   -0.87103E-05   -0.19886E-05  3870   0.300E-02    0.130E-02
DAV:  18    -0.203309223642E+03   -0.32967E-05   -0.12900E-06  2265   0.210E-02    0.119E-02
DAV:  19    -0.203309226160E+03   -0.25187E-05   -0.70201E-06  2520   0.543E-02    0.314E-03
DAV:  20    -0.203309229312E+03   -0.31518E-05   -0.51164E-06  2880   0.281E-02    0.281E-03
DAV:  21    -0.203309230428E+03   -0.11164E-05   -0.11441E-06  2250   0.126E-02
   1 F= -.20330923E+03 E0= -.20330923E+03  d E =-.349900E-77  mag=     0.0000

 spin component 2
 k-point     6 :       0.5000    0.5000    0.0000
  band No.  band energies     occupation 
     80      -4.0013      1.00000
     81      -3.8412      1.00000
     82      -3.4983      1.00000
     83       0.4184      0.00000
     84       0.4861      0.00000
     85       0.7455      0.00000

 spin component 1
 k-point     2 :       0.2500    0.0000    0.0000
  band No.  band energies     occupation 
     80      -3.9608      1.00000
     81      -3.7746      1.00000
     82      -3.5476      1.00000
     83       0.3398      0.00000
     84       0.6026      0.00000
     85       0.7157      0.00000

−10.60 2.987; −10.10 2.987; −9.60 2.987; −9.10 2.987; −8.60 2.987; −8.10 2.987; −7.60 2.987; −7.10 2.986; −6.60 2.986; −6.10 2.985; −5.60 2.983; −5.10 2.971; −4.60 2.910; −4.10 2.583; −3.60 0.748; −3.10 −3.208; −2.60 −3.694; −2.10 −8.265; −1.60 −8.405; −1.10 −5.731; −0.60 −8.350; −0.10 −8.149; 0.40 −9.013; 0.90 −5.851; 1.40 −7.345; 1.90 −9.269; 2.40 −5.197; 2.90 −3.648; 3.40 −0.941; 3.90 2.244; 4.40 2.841; 4.90 2.958; 5.40 2.980; 5.90 2.985; 6.40 2.986; 6.90 2.986; 7.40 2.986; 7.90 2.986; 8.40 2.987; 8.90 2.987; 9.40 2.987; 9.90 2.987; 10.40 2.987
```

The crystal in HSE06:

```
       N       E                     dE             d eps       ncg     rms          rms(c)
DAV:   1    -0.204238131298E+03   -0.20424E+03   -0.64598E+00  6120   0.471E+01    0.370E+00
DAV:   2    -0.204315849392E+03   -0.77718E-01   -0.14948E+00  5988   0.151E+01    0.255E+00
DAV:   3    -0.204269740563E+03    0.46109E-01   -0.87977E-01  6072   0.173E+01    0.192E+00
DAV:   4    -0.204266315307E+03    0.34253E-02   -0.10910E-01  5952   0.758E+00    0.145E+00
DAV:   5    -0.204335657999E+03   -0.69343E-01   -0.49498E-01  5952   0.114E+01    0.217E+00
DAV:   6    -0.204252981613E+03    0.82676E-01   -0.98349E-02  6144   0.741E+00    0.963E-01
DAV:   7    -0.204251120534E+03    0.18611E-02   -0.11535E-01  5952   0.415E+00    0.253E-01
DAV:   8    -0.204261454545E+03   -0.10334E-01   -0.25517E-02  6336   0.163E+00    0.550E-01
DAV:   9    -0.204256958896E+03    0.44956E-02   -0.24717E-03  5952   0.101E+00    0.378E-01
DAV:  10    -0.204255517404E+03    0.14415E-02   -0.19399E-02  5952   0.183E+00    0.125E-01
DAV:  11    -0.204255961462E+03   -0.44406E-03   -0.12679E-03  5904   0.455E-01    0.760E-02
DAV:  12    -0.204255922530E+03    0.38933E-04   -0.12860E-03  5964   0.402E-01    0.502E-02
DAV:  13    -0.204255907111E+03    0.15419E-04   -0.30222E-04  6168   0.309E-01    0.198E-02
DAV:  14    -0.204255905195E+03    0.19156E-05   -0.40437E-05  5184   0.136E-01    0.946E-03
DAV:  15    -0.204255907960E+03   -0.27643E-05   -0.16416E-05  4332   0.351E-02    0.120E-02
DAV:  16    -0.204255904368E+03    0.35914E-05   -0.84658E-06  3600   0.659E-02    0.364E-03
DAV:  17    -0.204255905134E+03   -0.76635E-06   -0.45064E-06  3096   0.283E-02
   1 F= -.20425591E+03 E0= -.20425591E+03  d E =-.416612E-21  mag=     0.0000

 spin component 1
 k-point     6 :       0.3333    0.0000    0.5000
  band No.  band energies     occupation 
     80       2.5464      1.00000
     81       2.6627      1.00000
     82       3.1572      1.00000
     83       7.3227      0.00000
     84       7.4528      0.00000
     85       7.5346      0.00000

 spin component 1
 k-point     4 :       0.3333    0.5000    0.0000
  band No.  band energies     occupation 
     80       2.6545      1.00000
     81       2.7991      1.00000
     82       3.0526      1.00000
     83       7.1008      0.00000
     84       7.4500      0.00000
     85       7.5729      0.00000
```

| eV | r²SCAN+rVV10+U | HSE06 |
| --- | --- | --- |
| Slab (4×2×1): vacuum level | 3.004 | 2.987 |
| Slab: highest filled level | −2.832 | −3.498 |
| Slab: their difference | 5.836 | 6.485 |
| Crystal (3×2×2): highest filled level | 3.822 | 3.157 |
| Crystal: lowest empty level | 6.766 | 7.101 |
| Crystal: gap on that mesh | 2.944 | 3.944 |

HSE06 changes the ionisation energy by 6.485 − 5.836 = +0.649 eV, and the gap by +1.000 eV, to 3.91. The electron affinity therefore changes by −0.351 eV. These changes are applied to every face, which assumes that the thin slab's levels respond as the crystal's do. As a test, the thin slab's own gap goes from 2.864 to 3.838 eV, a change that differs from the crystal's by 0.026 eV. That is taken as the error of the shift, though it tests the gap and not the valence top alone.

## The alignment

| Face | Ionisation energy, r²SCAN+rVV10+U (eV) | Electron affinity (eV) | Ionisation energy, shifted by HSE06 (eV) | Electron affinity (eV) |
| --- | --- | --- | --- | --- |
| (010) | 5.70 | 2.78 | 6.35 | 2.43 |
| (001) | 6.33 | 3.42 | 6.98 | 3.06 |

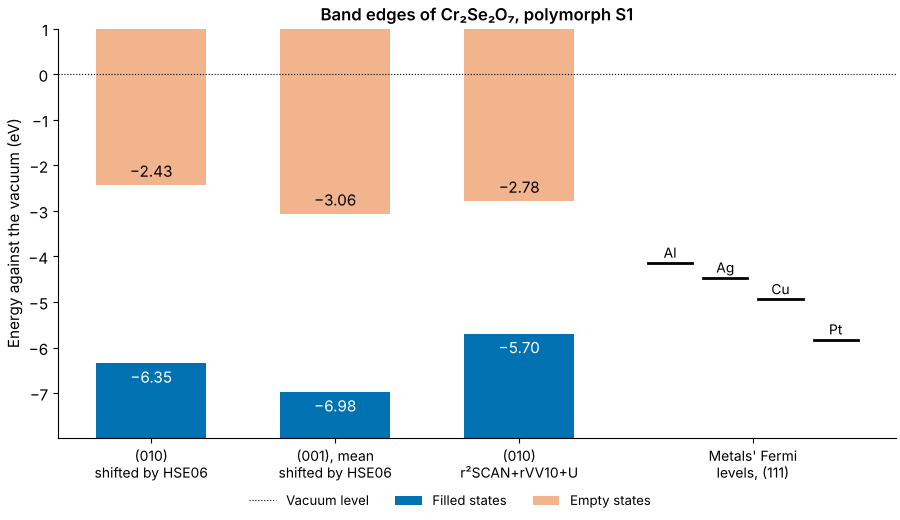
The band edges against the vacuum, face by face, beside the Fermi levels of metals as calculated in r²SCAN+rVV10. A mean is that of a slab's two unlike sides.

In r²SCAN+rVV10+U the (010) slab has an empty level 1.01 eV below the conduction bottom, with 87% of it on the outer 36% of the atoms.

By the Schottky–Mott rule a metal of work function Φ has a barrier of Φ less the affinity for electrons, and of the ionisation energy less Φ for holes. A negative barrier means that carriers spill in. Real interfaces have states of their own, which draw the barriers toward a common value. The metals' work functions come from (111) slabs, calculated in r²SCAN+rVV10 by the same method. For each, the Fermi level and the planar average were:

```
Al, 9 layers, 20×20×1 mesh

 E-fermi :   4.0038     XC(G=0):  -7.6679     alpha+bet : -9.9940

−14.64 8.146; −13.14 8.146; −11.64 8.032; −10.14 3.371; −8.64 −3.695; −7.14 −11.490; −5.64 3.044; −4.14 −6.661; −2.64 −9.401; −1.14 3.188; 0.36 −9.142; 1.86 −6.858; 3.36 3.047; 4.86 −11.383; 6.36 −4.547; 7.86 2.814; 9.36 −13.411; 10.86 7.278; 12.36 8.130; 13.86 8.147; 15.36 8.145
```

So Al has 8.146 − (4.004) = 4.14 eV.

```
Ag, 9 layers, 20×20×1 mesh

 E-fermi :   3.0705     XC(G=0):  -8.9833     alpha+bet : -6.3007

−15.12 7.538; −13.62 7.537; −12.12 7.489; −10.62 5.384; −9.12 −10.134; −7.62 −4.396; −6.12 2.654; −4.62 −13.264; −3.12 0.235; −1.62 −0.237; −0.12 −13.071; 1.38 2.918; 2.88 −5.026; 4.38 −9.917; 5.88 3.656; 7.38 −9.875; 8.88 −4.741; 10.38 3.585; 11.88 7.450; 13.38 7.536; 14.88 7.538
```

So Ag has 7.538 − (3.070) = 4.47 eV.

```
Cu, 10 layers, 22×22×1 mesh

 E-fermi :   1.7365     XC(G=0):  -9.4817     alpha+bet : -7.3724

−14.81 6.679; −13.31 6.674; −11.81 6.627; −10.31 4.255; −8.81 −5.879; −7.31 −8.695; −5.81 −1.137; −4.31 0.255; −2.81 −7.567; −1.31 −7.301; 0.19 0.661; 1.69 −1.623; 3.19 −9.003; 4.69 −5.147; 6.19 1.355; 7.69 −3.765; 9.19 −9.046; 10.69 5.743; 12.19 6.656; 13.69 6.675; 15.19 6.680
```

So Cu has 6.679 − (1.736) = 4.94 eV.

```
Pt, 9 layers, 20×20×1 mesh

 E-fermi :   4.3449     XC(G=0): -10.1580     alpha+bet : -9.2344

−14.69 10.172; −13.19 10.170; −11.69 10.127; −10.19 6.765; −8.69 −10.223; −7.19 −10.721; −5.69 3.965; −4.19 −12.144; −2.69 −10.215; −1.19 3.995; 0.31 −12.902; 1.81 −9.117; 3.31 3.831; 4.81 −13.684; 6.31 −8.427; 7.81 4.113; 9.31 −14.334; 10.81 9.616; 12.31 10.164; 13.81 10.171; 15.31 10.172
```

So Pt has 10.172 − (4.345) = 5.83 eV.

The barriers are those on (010) in the HSE06-shifted levels, whose ionisation energy is 6.35 eV and affinity 2.43 eV. Another face's differ as its edges do.

| Metal | Φ on (111) (eV) | Barrier for electrons (eV) | Barrier for holes (eV) |
| --- | --- | --- | --- |
| Al | 4.14 | 1.71 | 2.20 |
| Ag | 4.47 | 2.04 | 1.88 |
| Cu | 4.94 | 2.51 | 1.40 |
| Pt | 5.83 | 3.40 | 0.52 |

## Wall times

VASP, r²SCAN+rVV10+U: the crystal of 22 atoms on a 5×4×3 mesh took 12 minutes on a machine with 16 CPU cores. VASP, HSE06 and r²SCAN+rVV10+U together: the crystal of 22 atoms on a 3×2×2 mesh took 18 minutes on a machine with 60 CPU cores. VASP, HSE06 and r²SCAN+rVV10+U together: the thin slab of 22 atoms on a 4×2×1 mesh took 24 minutes on a machine with 60 CPU cores.

## Result

On (010), the lowest of the faces that give band edges in DFT, the ionisation energy is 6.35 ± 0.68 eV and the electron affinity 2.43 ± 0.68 eV in the HSE06-shifted levels, with a gap of 3.91 eV. The error in eV is 0.036 for the inner cores' scatter, 0.676 for the last step of the relaxation, 0.000 for the mesh and 0.026 for the hybrid's shift, which combine as √(0.036² + 0.676² + 0.000² + 0.026²) = 0.677, and leaves out the functional's own. In r²SCAN+rVV10+U they are 5.70 and 2.78 eV. In the HSE06-shifted levels they are 6.98 and 3.06 eV on (001).

By the Schottky–Mott rule, which ignores the interface's own states, the barrier for electrons from Al is 1.71 eV, and that for holes from Pt is 0.52 eV. Water's redox levels weren't simulated, so nothing is claimed about splitting it.

## Limits

The faces are clean and in vacuum. Water, adsorbates or another termination add dipoles, which would move these levels. Spin–orbit coupling is left out, and would move an edge that lies on a heavy element. An edge that lies in a shell with a U moves with that U, whose own error isn't in the bar, and multiplets are left out.

With the slabs' settings the crystal itself has forces of up to 0.51 eV/Å, so it is far from rest under U. It was relaxed in another spin order, which may cause those forces as much as U. No error bar covers that.
